# Bound pairs of defects: NaLi6Cr8CuO28, polymorph S64

The nominal charges in NaLi6Cr8CuO28 are Na +1, Li +1, Cr +6, Cu +1 and O -2.

Defects of opposite charge attract, and two antisites that undo each other can sit side by side. So the cheapest neutral exchanges or pairs of vacancies were put in one cell and relaxed, the first on its chosen site and the second on the nearest site of its kind. A vacancy near its own interstitial wasn't tried. Such a pair may heal, but where it doesn't it can be much cheaper than the two apart. Such a cell is neutral, but its dipole still meets its images. That is taken away as for two point charges, of the size that the two have when apart, in the static permittivity, and half of it joins the error bar, taken at their nominal charges if those are larger.

The supercell of 88 atoms, the settings of VASP's r²SCAN+rVV10, the formation energy and the crystal's chemical potentials are those of the native point defects. There the perfect cell's energy was −784.2537 eV, and HSE06's band edges gave E_v = 1.211 eV and a gap of 1.64 eV.

## The Li-on-Na antisite with the Na-on-Li antisite

The two sites are 3.17 Å apart in the perfect crystal. VASP printed this energy after each step of the relaxation, in eV, and then these last iterations.

```
   1 F= -.78293846E+03 E0= -.78293846E+03  d E =-.170987E-32
   1 F= -.78303502E+03 E0= -.78303502E+03  d E =-.783035E+03
   2 F= -.78383911E+03 E0= -.78383911E+03  d E =-.783839E+03
   3 F= -.78385423E+03 E0= -.78385423E+03  d E =-.783854E+03
   4 F= -.78408511E+03 E0= -.78408511E+03  d E =-.784085E+03
   5 F= -.78407544E+03 E0= -.78407544E+03  d E =-.784075E+03
   6 F= -.78419373E+03 E0= -.78419373E+03  d E =-.784194E+03
   7 F= -.78416684E+03 E0= -.78416684E+03  d E =-.784167E+03
   8 F= -.78422014E+03 E0= -.78422014E+03  d E =-.784220E+03
   9 F= -.78423826E+03 E0= -.78423826E+03  d E =-.784238E+03
  10 F= -.78424624E+03 E0= -.78424624E+03  d E =-.784246E+03
  11 F= -.78425218E+03 E0= -.78425218E+03  d E =-.784252E+03
  12 F= -.78425523E+03 E0= -.78425523E+03  d E =-.784255E+03
  13 F= -.78425743E+03 E0= -.78425743E+03  d E =-.784257E+03
  14 F= -.78425866E+03 E0= -.78425866E+03  d E =-.784259E+03
  15 F= -.78426021E+03 E0= -.78426021E+03  d E =-.784260E+03
  16 F= -.78426058E+03 E0= -.78426058E+03  d E =-.784261E+03
  17 F= -.78426132E+03 E0= -.78426132E+03  d E =-.784261E+03
  18 F= -.78426155E+03 E0= -.78426155E+03  d E =-.784262E+03
   1 F= -.78426195E+03 E0= -.78426195E+03  d E =-.215032E-14

       N       E                     dE             d eps       ncg     rms          rms(c)
...
DAV:   4    -0.784264066267E+03    0.28489E-01   -0.23468E-01  1192   0.336E+00    0.636E-01
DAV:   5    -0.784262729078E+03    0.13372E-02   -0.72943E-02  1208   0.110E+00    0.368E-01
DAV:   6    -0.784262337672E+03    0.39141E-03   -0.27557E-02  1240   0.643E-01    0.222E-01
DAV:   7    -0.784262267616E+03    0.70056E-04   -0.85914E-03  1056   0.498E-01    0.178E-01
DAV:   8    -0.784261969838E+03    0.29778E-03   -0.36103E-03   608   0.365E-01    0.121E-01
DAV:   9    -0.784261949513E+03    0.20326E-04   -0.17548E-03   632   0.229E-01
   1 F= -.78426195E+03 E0= -.78426195E+03  d E =-.215032E-14

  free  energy   TOTEN  =      -784.26194951 eV
  energy  without entropy=     -784.26194951  energy(sigma->0) =     -784.26194951
```

With the other k-point the same atoms gave this.

```
   1 F= -.78420704E+03 E0= -.78420704E+03  d E =-.774640E-36
```

Among the native defects, the two relaxed states gave these values.

| State | E_defect − E_perfect (eV) | Far atoms' constant (V) | E_corr (eV) | E_f against the pure elements, at E_F = 0 (eV) |
|---|---|---|---|---|
| Li-on-Na antisite at 0 | 0.626 | 0.000 | 0.000 | −0.33 |
| Na-on-Li antisite at 0 | −0.662 | 0.000 | 0.000 | 0.29 |

The pair's cell lies −784.2619 − (−784.2537) = −0.008 eV from the perfect one, and its largest force ended at 0.076 eV/Å. The relaxation and the second sampling of k took 93 min of wall time on 16 CPU cores. Far apart the two are cheapest at charges 0 and 0, where they cost (0.626) + (0.000) + (−0.662) + (0.000) = −0.037 eV, counting each one's difference and its correction. Their binding energy is −0.037 − (−0.008) = −0.03 ± 0.01 eV, where a positive value means that they attract. The error bar covers the k-points, the corrections and the three relaxations, and leaves out strain between images and the functional. An exchange adds and removes nothing, so the pair costs −0.01 eV under any conditions.

## The Cu-on-Na antisite with the Na-on-Cu antisite

The two sites are 5.39 Å apart in the perfect crystal. VASP printed this energy after each step of the relaxation, in eV, and then these last iterations.

```
   1 F= -.78191313E+03 E0= -.78191313E+03  d E =-.112930E-38
   1 F= -.78360366E+03 E0= -.78360366E+03  d E =-.783604E+03
   2 F= -.78381079E+03 E0= -.78381079E+03  d E =-.783811E+03
   3 F= -.78404116E+03 E0= -.78404116E+03  d E =-.784041E+03
   4 F= -.78406676E+03 E0= -.78406676E+03  d E =-.784067E+03
   5 F= -.78415680E+03 E0= -.78415680E+03  d E =-.784157E+03
   6 F= -.78416509E+03 E0= -.78416509E+03  d E =-.784165E+03
   7 F= -.78419925E+03 E0= -.78419925E+03  d E =-.784199E+03
   8 F= -.78419235E+03 E0= -.78419235E+03  d E =-.784192E+03
   9 F= -.78422064E+03 E0= -.78422064E+03  d E =-.784221E+03
  10 F= -.78421698E+03 E0= -.78421698E+03  d E =-.784217E+03
  11 F= -.78423424E+03 E0= -.78423424E+03  d E =-.784234E+03
  12 F= -.78422904E+03 E0= -.78422904E+03  d E =-.784229E+03
  13 F= -.78424445E+03 E0= -.78424445E+03  d E =-.784244E+03
  14 F= -.78424654E+03 E0= -.78424654E+03  d E =-.784247E+03
  15 F= -.78425568E+03 E0= -.78425568E+03  d E =-.784256E+03
  16 F= -.78425303E+03 E0= -.78425303E+03  d E =-.784253E+03
  17 F= -.78425934E+03 E0= -.78425934E+03  d E =-.784259E+03
  18 F= -.78425717E+03 E0= -.78425717E+03  d E =-.784257E+03
  19 F= -.78426144E+03 E0= -.78426144E+03  d E =-.784261E+03
   1 F= -.78425978E+03 E0= -.78425978E+03  d E =-.513879E-36

       N       E                     dE             d eps       ncg     rms          rms(c)
...
DAV:   6    -0.784263382738E+03   -0.18179E-02   -0.14199E-01  1208   0.142E+00    0.591E-01
DAV:   7    -0.784263535256E+03   -0.15252E-03   -0.74712E-02  1144   0.136E+00    0.519E-01
DAV:   8    -0.784260049615E+03    0.34856E-02   -0.20166E-02  1024   0.830E-01    0.260E-01
DAV:   9    -0.784259951272E+03    0.98343E-04   -0.11961E-02  1032   0.373E-01    0.206E-01
DAV:  10    -0.784259951476E+03   -0.20387E-06   -0.49081E-03   976   0.280E-01    0.149E-01
DAV:  11    -0.784259776667E+03    0.17481E-03   -0.11425E-03   416   0.243E-01
   1 F= -.78425978E+03 E0= -.78425978E+03  d E =-.513879E-36

  free  energy   TOTEN  =      -784.25977667 eV
  energy  without entropy=     -784.25977667  energy(sigma->0) =     -784.25977667
```

With the other k-point the same atoms gave this.

```
   1 F= -.78420543E+03 E0= -.78420543E+03  d E =-.176643E-40
```

Among the native defects, the two relaxed states gave these values.

| State | E_defect − E_perfect (eV) | Far atoms' constant (V) | E_corr (eV) | E_f against the pure elements, at E_F = 0 (eV) |
|---|---|---|---|---|
| Cu-on-Na antisite at 0 | −4.988 | 0.000 | 0.000 | 2.27 |
| Na-on-Cu antisite at 0 | 4.984 | 0.000 | 0.000 | −2.27 |

The pair's cell lies −784.2598 − (−784.2537) = −0.006 eV from the perfect one, and its largest force ended at 0.181 eV/Å. The relaxation and the second sampling of k took 23 min of wall time on 16 CPU cores. Far apart the two are cheapest at charges 0 and 0, where they cost (−4.988) + (0.000) + (4.984) + (0.000) = −0.004 eV, counting each one's difference and its correction. Their binding energy is −0.004 − (−0.006) = 0.00 ± 0.01 eV, where a positive value means that they attract. The error bar covers the k-points, the corrections and the three relaxations, and leaves out strain between images and the functional. An exchange adds and removes nothing, so the pair costs −0.01 eV under any conditions.

## The Cu-on-Li antisite with the Li-on-Cu antisite

The two sites are 4.44 Å apart in the perfect crystal. VASP printed this energy after each step of the relaxation, in eV, and then these last iterations.

```
   1 F= -.78366973E+03 E0= -.78366973E+03  d E =-.819641E-23
   1 F= -.78209603E+03 E0= -.78209603E+03  d E =-.782096E+03
   2 F= -.78405894E+03 E0= -.78405894E+03  d E =-.784059E+03
   3 F= -.78400420E+03 E0= -.78400420E+03  d E =-.784004E+03
   4 F= -.78419116E+03 E0= -.78419116E+03  d E =-.784191E+03
   5 F= -.78418948E+03 E0= -.78418948E+03  d E =-.784189E+03
   6 F= -.78422607E+03 E0= -.78422607E+03  d E =-.784226E+03
   7 F= -.78420457E+03 E0= -.78420457E+03  d E =-.784205E+03
   8 F= -.78423723E+03 E0= -.78423723E+03  d E =-.784237E+03
   9 F= -.78421791E+03 E0= -.78421791E+03  d E =-.784218E+03
  10 F= -.78423767E+03 E0= -.78423767E+03  d E =-.784238E+03
  11 F= -.78421860E+03 E0= -.78421860E+03  d E =-.784219E+03
  12 F= -.78423992E+03 E0= -.78423992E+03  d E =-.784240E+03
  13 F= -.78423388E+03 E0= -.78423388E+03  d E =-.784234E+03
  14 F= -.78423051E+03 E0= -.78423051E+03  d E =-.784231E+03
  15 F= -.78423007E+03 E0= -.78423007E+03  d E =-.784230E+03
   1 F= -.78423124E+03 E0= -.78423124E+03  d E =-.205443E-34

       N       E                     dE             d eps       ncg     rms          rms(c)
DAV:   1    -0.784231221074E+03   -0.78423E+03   -0.12534E-03   376   0.123E-01    0.862E-02
DAV:   2    -0.784231239544E+03   -0.18471E-04   -0.19817E-04   352   0.709E-02    0.771E-02
DAV:   3    -0.784231244832E+03   -0.52873E-05   -0.89162E-05   352   0.544E-02
   1 F= -.78423124E+03 E0= -.78423124E+03  d E =-.205443E-34

  free  energy   TOTEN  =      -784.23124483 eV
  energy  without entropy=     -784.23124483  energy(sigma->0) =     -784.23124483
```

With the other k-point the same atoms gave this.

```
   1 F= -.78417740E+03 E0= -.78417740E+03  d E =-.137113E-37
```

Among the native defects, the two relaxed states gave these values.

| State | E_defect − E_perfect (eV) | Far atoms' constant (V) | E_corr (eV) | E_f against the pure elements, at E_F = 0 (eV) |
|---|---|---|---|---|
| Cu-on-Li antisite at 0 | −5.626 | 0.000 | 0.000 | 2.59 |
| Li-on-Cu antisite at 0 | 5.642 | 0.000 | 0.000 | −2.57 |

The pair's cell lies −784.2312 − (−784.2537) = 0.022 eV from the perfect one, and its largest force ended at 0.292 eV/Å. The relaxation and the second sampling of k took 35 min of wall time on 16 CPU cores. Far apart the two are cheapest at charges 0 and 0, where they cost (−5.626) + (0.000) + (5.642) + (0.000) = 0.017 eV, counting each one's difference and its correction. Their binding energy is 0.017 − (0.022) = −0.01 ± 0.03 eV, where a positive value means that they attract. The error bar covers the k-points, the corrections and the three relaxations, and leaves out strain between images and the functional. An exchange adds and removes nothing, so the pair costs 0.02 eV under any conditions.

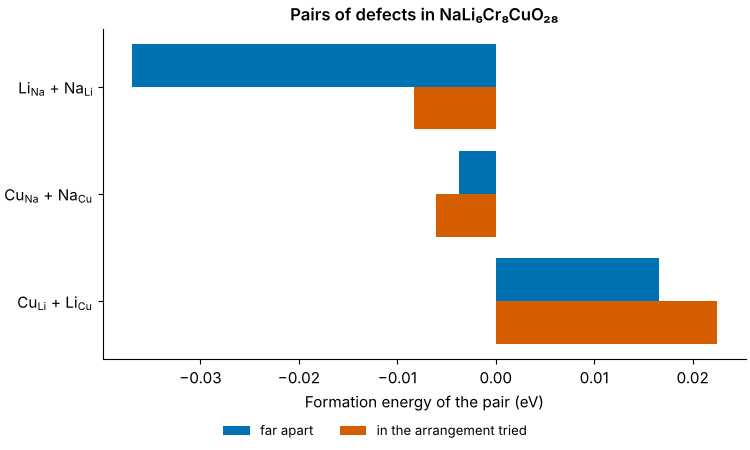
Each neutral pair's formation energy with its two defects far apart, and with the second on the nearest site of its kind to the first one's chosen site, which needn't be the closest pair in the crystal. The difference is their binding energy. A subscript is the site.

One arrangement of each pair was tried: the first defect on its chosen site, and the second on the nearest to that, which needn't be its own best. Another may bind more strongly.
